# The melt: density, structure, diffusion, conductivity and viscosity: K4CrIr2O8, polymorph S1

The nominal charges in K4CrIr2O8 are K +1, Cr +4, Ir +4 and O -2.

Classical molecular dynamics of the melt in a learned interatomic potential, with diffusion from mean squared displacements and viscosity from the Green–Kubo relation. A melt has no memory of a polymorph, so this holds for the composition. The box holds 240 atoms for 82 ps, so the melt cannot part into two liquids or lose a gas as a real one might, and diffusion in so small a box is somewhat too slow. The nuclei are classical, and the potential has no explicit electrons.

A box of 240 atoms was melted at 2160 K and drawn out into a cube. Copies were run at 1.05, 1.2 and 1.35 times 1680 K, from which a slab of polymorph S1 showed signs of melting beside its melt in the runs on the crystal. The melting point may lie well below that. Each settled for 12 ps and was measured for 20 ps at zero pressure, and then ran for 50 ps at its mean volume with a weak thermostat. The time step was 2 fs.

A run is left out if it swelled to over 2.5 times the volume of the crystal at rest, as when something boils off, or if its volume drifted steadily by over 6% from the first three tenths of the measured stretch to the last three. So is any run hotter than one that swelled.

| T (K) | Volume over the crystal's | Drift (%) | Kept |
| --- | --- | --- | --- |
| 1760 | 1.91 ± 0.06 | 1.4 | yes |
| 2020 | 2.10 ± 0.10 | 12.1 | no |
| 2270 | 2.17 ± 0.10 | 7.8 | no |

## Density and heat capacity

The enthalpy is measured from the crystal at rest, whose volume is 17.87 Å³ per atom. Errors are from five blocks, and are doubled, since a melt's blocks are correlated. The density is 1.66054 × 48.054/V, where 48.054 is the mean atomic mass.

| T set (K) | T found (K) | Enthalpy (meV/atom) | V (Å³/atom) | Density (g/cm³) |
| --- | --- | --- | --- | --- |
| 1760 | 1775 | 695.9 ± 18.2 | 34.07 ± 1.06 | 2.342 ± 0.073 |

A melt that is still settling, or boiling, shows a drift. These are successive tenths of each measured stretch, as the enthalpy and V.

| Tenth | 1760 K |
| --- | --- |
| 1 | 723.1, 34.69 |
| 2 | 688.8, 35.25 |
| 3 | 689.1, 33.63 |
| 4 | 690.5, 32.96 |
| 5 | 680.8, 32.82 |
| 6 | 672.5, 32.74 |
| 7 | 679.9, 33.56 |
| 8 | 681.9, 33.79 |
| 9 | 725.6, 35.16 |
| 10 | 726.6, 36.08 |

## Structure

g(r) is the density of one element's atoms at a distance r from another's, over their mean density. It was gathered in steps of 0.05 Å, and is printed in steps of 0.1 Å from the first that isn't empty.

At 1760 K:

| r (Å) | O–O | O–K | O–Cr | O–Ir | K–K | K–Cr | K–Ir | Cr–Cr | Cr–Ir | Ir–Ir |
| --- | --- | --- | --- | --- | --- | --- | --- | --- | --- | --- |
| 1.45 | 0 | 0 | 0.34 | 0 | 0 | 0 | 0 | 0 | 0 | 0 |
| 1.55 | 0 | 0 | 11.86 | 0.18 | 0 | 0 | 0 | 0 | 0 | 0 |
| 1.65 | 0 | 0 | 35.74 | 9.89 | 0 | 0 | 0 | 0 | 0 | 0 |
| 1.75 | 0 | 0 | 18.51 | 18.09 | 0 | 0 | 0 | 0 | 0 | 0 |
| 1.85 | 0 | 0 | 4.19 | 5.47 | 0 | 0 | 0 | 0 | 0 | 0 |
| 1.95 | 0 | 0 | 0.98 | 1.03 | 0 | 0 | 0 | 0 | 0 | 0 |
| 2.05 | 0 | 0.03 | 0.27 | 0.31 | 0 | 0 | 0 | 0.09 | 0 | 0 |
| 2.15 | 0.01 | 0.18 | 0.06 | 0.12 | 0 | 0 | 0 | 0 | 0 | 0.11 |
| 2.25 | 0.05 | 0.62 | 0.03 | 0.04 | 0 | 0 | 0 | 0.32 | 0 | 0.44 |
| 2.35 | 0.18 | 1.31 | 0 | 0.02 | 0 | 0 | 0 | 0.66 | 0.02 | 1.27 |
| 2.45 | 0.76 | 2.02 | 0 | 0.02 | 0 | 0 | 0 | 2.02 | 0 | 1.44 |
| 2.55 | 1.65 | 2.34 | 0 | 0.03 | 0 | 0.02 | 0 | 1.25 | 0.02 | 1.23 |
| 2.65 | 2.55 | 2.56 | 0.02 | 0.02 | 0.01 | 0.03 | 0.01 | 1.16 | 0.03 | 0.97 |
| 2.75 | 2.58 | 2.46 | 0.01 | 0.06 | 0.01 | 0.08 | 0.05 | 0.76 | 0 | 0.42 |
| 2.85 | 2.03 | 2.23 | 0.01 | 0.11 | 0.05 | 0.25 | 0.26 | 0.76 | 0 | 0.44 |
| 2.95 | 1.32 | 1.95 | 0.03 | 0.13 | 0.10 | 0.82 | 0.57 | 0.09 | 0.01 | 0.18 |
| 3.05 | 0.87 | 1.73 | 0.05 | 0.19 | 0.14 | 1.51 | 1.00 | 0.04 | 0.02 | 0.12 |
| 3.15 | 0.74 | 1.52 | 0.07 | 0.24 | 0.17 | 2.44 | 1.34 | 0.12 | 0.02 | 0.17 |
| 3.25 | 0.81 | 1.39 | 0.11 | 0.31 | 0.25 | 2.95 | 1.68 | 0.19 | 0.02 | 0.14 |
| 3.35 | 1.21 | 1.23 | 0.18 | 0.37 | 0.38 | 3.23 | 2.05 | 0.04 | 0.04 | 0.25 |
| 3.45 | 1.21 | 1.17 | 0.21 | 0.42 | 0.44 | 3.50 | 2.11 | 0.07 | 0.07 | 0.21 |
| 3.55 | 0.83 | 1.07 | 0.30 | 0.51 | 0.53 | 3.25 | 2.16 | 0.10 | 0.08 | 0.32 |
| 3.65 | 0.64 | 1.00 | 0.39 | 0.58 | 0.61 | 3.20 | 2.22 | 0.06 | 0.12 | 0.30 |
| 3.75 | 0.69 | 0.99 | 0.38 | 0.61 | 0.81 | 3.12 | 2.09 | 0 | 0.02 | 0.44 |
| 3.85 | 0.71 | 0.94 | 0.42 | 0.64 | 0.96 | 2.75 | 2.16 | 0 | 0.18 | 0.42 |
| 3.95 | 0.74 | 0.95 | 0.46 | 0.65 | 0.99 | 2.64 | 2.05 | 0.08 | 0.21 | 0.52 |
| 4.05 | 0.76 | 0.95 | 0.59 | 0.76 | 1.04 | 2.34 | 1.97 | 0.03 | 0.25 | 0.47 |
| 4.15 | 0.82 | 0.98 | 0.63 | 0.80 | 1.09 | 2.00 | 1.73 | 0.16 | 0.24 | 0.56 |
| 4.25 | 0.82 | 0.98 | 0.64 | 0.82 | 1.12 | 1.78 | 1.60 | 0.11 | 0.34 | 0.74 |
| 4.35 | 0.85 | 1.00 | 0.74 | 0.84 | 1.28 | 1.50 | 1.47 | 0.06 | 0.37 | 0.78 |
| 4.45 | 0.87 | 1.05 | 0.81 | 0.84 | 1.25 | 1.13 | 1.39 | 0.20 | 0.51 | 0.79 |
| 4.55 | 0.92 | 1.10 | 0.87 | 0.89 | 1.26 | 1.10 | 1.12 | 0.31 | 0.68 | 0.93 |
| 4.65 | 0.92 | 1.14 | 0.98 | 0.98 | 1.23 | 0.96 | 0.96 | 0.28 | 0.68 | 0.93 |
| 4.75 | 0.94 | 1.17 | 0.98 | 0.97 | 1.31 | 0.81 | 0.93 | 0.43 | 0.80 | 0.94 |
| 4.85 | 0.96 | 1.14 | 1.06 | 1.02 | 1.28 | 0.72 | 0.84 | 0.45 | 0.84 | 1.02 |
| 4.95 | 1.00 | 1.16 | 1.10 | 1.00 | 1.22 | 0.72 | 0.83 | 0.57 | 0.96 | 1.12 |
| 5.05 | 1.01 | 1.09 | 1.06 | 1.08 | 1.19 | 0.55 | 0.74 | 0.75 | 1.04 | 1.14 |
| 5.15 | 1.03 | 1.05 | 1.13 | 1.07 | 1.19 | 0.58 | 0.73 | 0.81 | 1.15 | 1.01 |
| 5.25 | 1.03 | 1.00 | 1.12 | 1.09 | 1.16 | 0.51 | 0.69 | 1.05 | 1.21 | 1.08 |
| 5.35 | 1.05 | 1.00 | 1.20 | 1.14 | 1.12 | 0.49 | 0.73 | 1.09 | 1.34 | 1.04 |
| 5.45 | 1.02 | 0.96 | 1.20 | 1.11 | 1.12 | 0.52 | 0.69 | 1.26 | 1.32 | 1.17 |
| 5.55 | 1.03 | 0.95 | 1.20 | 1.15 | 1.07 | 0.51 | 0.72 | 1.16 | 1.37 | 1.16 |
| 5.65 | 1.08 | 0.89 | 1.20 | 1.17 | 1.09 | 0.51 | 0.70 | 1.68 | 1.30 | 1.21 |
| 5.75 | 1.06 | 0.89 | 1.22 | 1.17 | 1.05 | 0.58 | 0.74 | 1.55 | 1.44 | 1.18 |
| 5.85 | 1.06 | 0.86 | 1.22 | 1.14 | 1.12 | 0.53 | 0.73 | 1.58 | 1.60 | 1.14 |
| 5.95 | 1.07 | 0.86 | 1.19 | 1.15 | 1.06 | 0.59 | 0.75 | 1.33 | 1.40 | 1.14 |

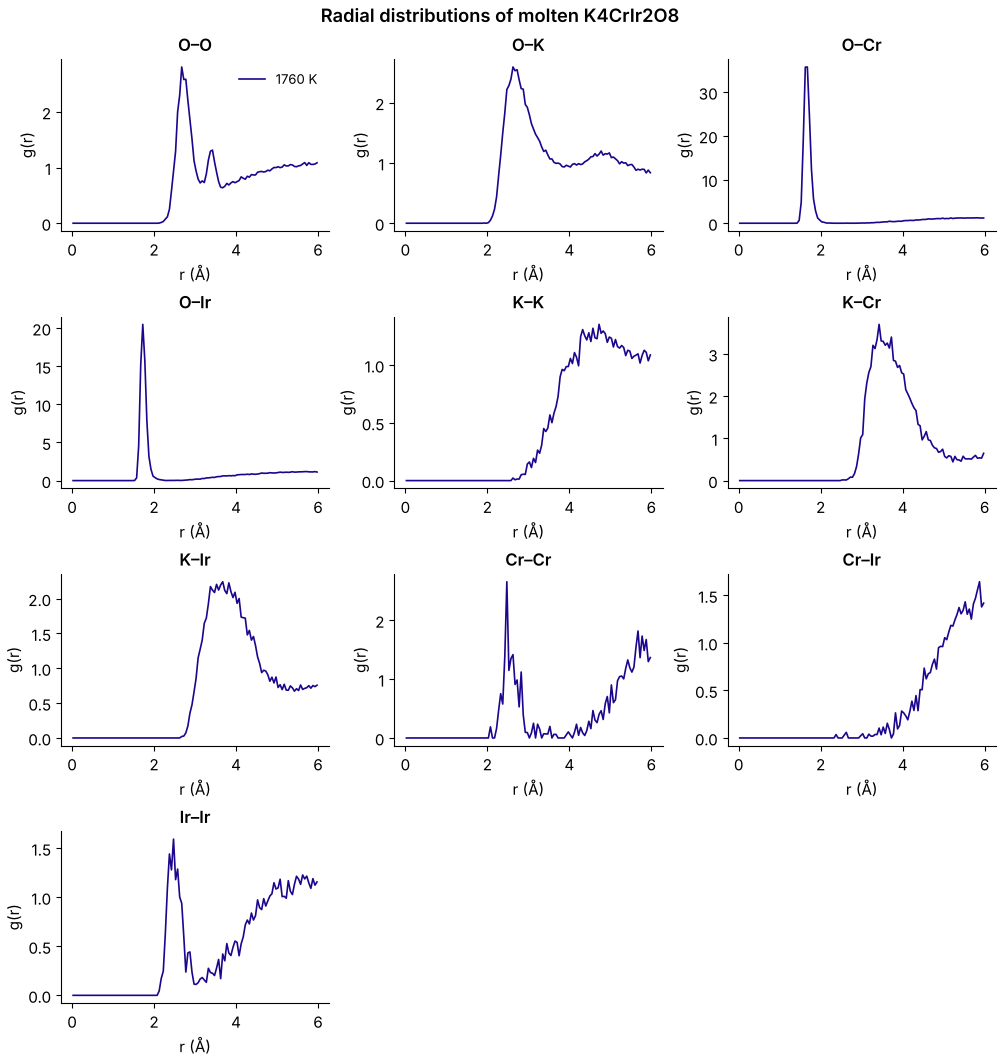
The radial distribution of each pair of elements in molten K4CrIr2O8, at 1760 K.

The number of neighbours is the integral of 4πr²ρ g(r) out to the minimum after the first peak, on the finer steps. A peak under 0.8 doesn't count, and a pair is left out unless g(r), smoothed, then falls to under 1 and under 0.6 of the peak within the range gathered.

| T (K) | Pair | Peak (Å) | Height | Minimum (Å) | Of the second round the first | Of the first round the second |
| --- | --- | --- | --- | --- | --- | --- |
| 1760 | O–O | 2.68 | 2.8 | 3.20 | 1.92 | 1.92 |
| 1760 | O–K | 2.62 | 2.6 | 3.95 | 2.42 | 4.84 |
| 1760 | O–Cr | 1.68 | 35.8 | 2.50 | 0.50 | 3.99 |
| 1760 | O–Ir | 1.73 | 20.5 | 2.40 | 0.53 | 2.12 |
| 1760 | K–Cr | 3.43 | 3.7 | 5.35 | 1.65 | 6.58 |
| 1760 | K–Ir | 3.68 | 2.2 | 5.45 | 2.88 | 5.77 |
| 1760 | Cr–Cr | 2.48 | 2.7 | 3.85 | 0.13 | 0.13 |
| 1760 | Ir–Ir | 2.48 | 1.6 | 3.05 | 0.21 | 0.21 |

## Diffusion

The mean squared displacement of O, in Å²:

| Time (ps) | 1760 K |
| --- | --- |
| 0.1 | 0.96 |
| 0.2 | 2.42 |
| 0.3 | 3.92 |
| 0.4 | 5.17 |
| 0.7 | 8.15 |
| 1.2 | 12.21 |
| 1.9 | 17.03 |
| 3.1 | 24.52 |
| 5.0 | 35.60 |
| 7.5 | 49.28 |
| 10.0 | 63.94 |
| 12.5 | 78.97 |
| 15.0 | 93.63 |
| 17.5 | 109.78 |
| 20.0 | 128.47 |

The mean squared displacement of K, in Å²:

| Time (ps) | 1760 K |
| --- | --- |
| 0.1 | 0.86 |
| 0.2 | 2.22 |
| 0.3 | 3.46 |
| 0.4 | 4.61 |
| 0.7 | 7.91 |
| 1.2 | 13.23 |
| 1.9 | 20.58 |
| 3.1 | 33.05 |
| 5.0 | 53.40 |
| 7.5 | 80.22 |
| 10.0 | 107.80 |
| 12.5 | 135.88 |
| 15.0 | 164.23 |
| 17.5 | 187.93 |
| 20.0 | 214.79 |

The mean squared displacement of Cr, in Å²:

| Time (ps) | 1760 K |
| --- | --- |
| 0.1 | 0.31 |
| 0.2 | 0.89 |
| 0.3 | 1.50 |
| 0.4 | 2.05 |
| 0.7 | 3.53 |
| 1.2 | 5.95 |
| 1.9 | 9.19 |
| 3.1 | 14.43 |
| 5.0 | 22.71 |
| 7.5 | 32.53 |
| 10.0 | 43.60 |
| 12.5 | 54.16 |
| 15.0 | 65.94 |
| 17.5 | 79.37 |
| 20.0 | 95.89 |

The mean squared displacement of Ir, in Å²:

| Time (ps) | 1760 K |
| --- | --- |
| 0.1 | 0.18 |
| 0.2 | 0.63 |
| 0.3 | 1.26 |
| 0.4 | 1.99 |
| 0.7 | 4.42 |
| 1.2 | 8.41 |
| 1.9 | 13.74 |
| 3.1 | 22.81 |
| 5.0 | 36.23 |
| 7.5 | 52.97 |
| 10.0 | 70.93 |
| 12.5 | 89.96 |
| 15.0 | 107.52 |
| 17.5 | 126.09 |
| 20.0 | 147.35 |

D is a sixth of the slope between a tenth and four tenths of the run, with an error from resampling the atoms. The table has it in 10⁻⁵ cm²/s, which is a tenth of an Å²/ps.

| Element | 1760 K |
| --- | --- |
| O | 10.22 ± 0.55 |
| K | 18.00 ± 1.39 |
| Cr | 7.99 ± 1.23 |
| Ir | 12.29 ± 1.25 |

## Ionic conductivity

If the ions moved independently with their nominal charges, σ would be Σ N q² D / (V kT), which is 16.02 S/cm when q is in e, D in Å²/ps, V in Å³ and kT in eV. At 1760 K that is 16.02 × (128 × 2² × 1.0221 + 64 × 1² × 1.8001 + 16 × 4² × 0.7989 + 32 × 4² × 1.2290)/(8176 × 0.1517) = 19.02 S/cm. Ions that are bound in a complex move together and carry less. So the second value uses the growth of the squared total dipole, Σ q r, between 1 and 3 ps, in the place of 6 t Σ N q² D. Its error is from five blocks.

| T (K) | Independent (S/cm) | Dipole's growth over 6 t V (e²/Å ps) | Together (S/cm) |
| --- | --- | --- | --- |
| 1760 | 19.02 ± 1.00 | 3.01e-2 ± 9.35e-3 | 3.18 ± 0.99 |

## Viscosity

The viscosity is V/kT times the integral of a shear stress's correlation with itself. Five independent shear stresses were followed, each in two halves of the run, and the error is the standard error of those ten. The table has the integral in mPa s against its upper limit.

| Limit (ps) | 1760 K |
| --- | --- |
| 0.2 | 0.38 ± 0.02 |
| 0.4 | 0.45 ± 0.03 |
| 0.6 | 0.50 ± 0.04 |
| 0.8 | 0.55 ± 0.06 |
| 1.0 | 0.55 ± 0.07 |
| 1.2 | 0.55 ± 0.09 |
| 1.4 | 0.54 ± 0.09 |
| 1.6 | 0.55 ± 0.11 |
| 1.8 | 0.59 ± 0.12 |
| 2.0 | 0.61 ± 0.14 |
| 2.2 | 0.61 ± 0.15 |
| 2.4 | 0.62 ± 0.16 |
| 2.6 | 0.61 ± 0.18 |
| 2.8 | 0.64 ± 0.19 |
| 3.0 | 0.67 ± 0.20 |
| 3.2 | 0.67 ± 0.20 |
| 3.4 | 0.66 ± 0.20 |
| 3.6 | 0.67 ± 0.22 |
| 3.8 | 0.68 ± 0.23 |
| 4.0 | 0.71 ± 0.24 |

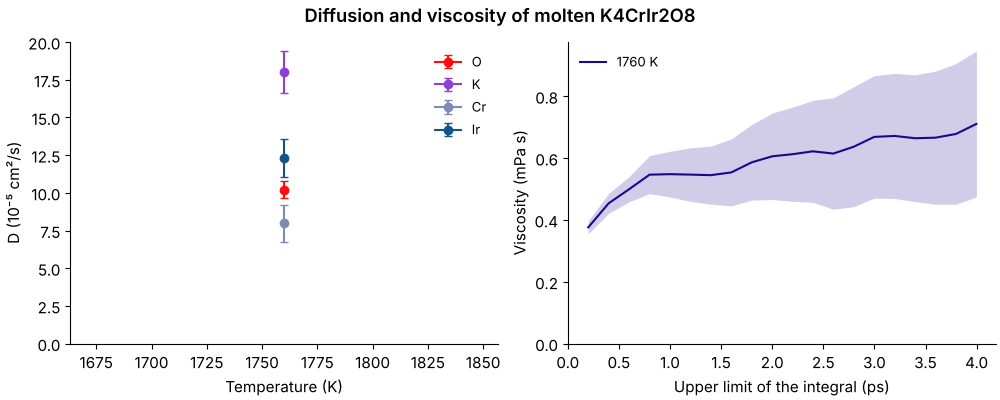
Each element's diffusion coefficient in molten K4CrIr2O8 at the one temperature that was kept (left), and the Green–Kubo integral of its shear stress with its standard error (right). Its noise grows with the limit, so a viscosity is read from the first stretch that rises by under 15%, if there is one, and leaves out any later drift.

Noise grows with the limit, so the value taken is the mean over the first stretch, from 0.6, 1, 1.4 or 2 ps to twice that, in which the integral rises by under 15%. Half that stretch's change is added to its error in quadrature. Failing such a stretch the last is used, and gives only a lower limit if the rise is larger than the error. At 1760 K it is 0.53 ± 0.07 mPa s, from 0.6 to 1.2 ps.

In the runs of the melt the potential warned, for 47% of the configurations, that its answers are less reliable.
